# Infrared spectrum and reflectivity: MoXeO3, polymorph S227

The nominal charges in MoXeO3 are Mo +4, Xe +2 and O -2.

## The lines

A vibration absorbs infrared light if it moves charge. Its dipole p is the sum over the atoms of the Born charge times the mass-weighted eigenvector over the root of the mass. The modes are from r²SCAN+rVV10 and the Born charges from r²SCAN, both in our DFT code. A line's strength, averaged over directions, is 974.88 |p|² in km/mol of cells, with p in e/√amu. For the strongest, at 667 cm⁻¹ (Au), that is 974.88 × 17.41328 = 16975.9 km/mol, or 2122.0 for each of the cell's 8 formula units.

| cm⁻¹ | µm | Symmetry | Strength (km/mol per formula unit) | Share of all (%) | Share along x, y, z (%) | Kinetic energy and motion |
| --- | --- | --- | --- | --- | --- | --- |
| 14.6 | 684.1 | Bu (⊥ b) | 0.0009 | 0.0 | 18 0 82 | Xe 90% |
| 16.9 | 591.9 | Au (∥ b) | 0.0141 | 0.0 | 0 100 0 | Xe 55%, Mo 29%, O 16% |
| 19.4 | 514.5 | Bu (⊥ b) | 0.0012 | 0.0 | 65 0 35 | Xe 98% |
| 23.0 | 435.6 | Bu (⊥ b) | 0.0066 | 0.0 | 98 0 2 | Xe 63%, Mo 24% |
| 25.4 | 393.7 | Au (∥ b) | 0.0677 | 0.0 | 0 100 0 | Xe 88% |
| 33.9 | 294.7 | Bu (⊥ b) | 0.0043 | 0.0 | 42 0 58 | Xe 68%, Mo 21% |
| 39.2 | 255.2 | Au (∥ b) | 0.0056 | 0.0 | 0 100 0 | Xe 91% |
| 45.3 | 220.7 | Au (∥ b) | 0.233 | 0.0 | 0 100 0 | Xe 90% |
| 46.5 | 215.0 | Bu (⊥ b) | 0.0036 | 0.0 | 6 0 94 | Xe 97% |
| 53.7 | 186.4 | Bu (⊥ b) | 0.0073 | 0.0 | 100 0 0 | Xe 52%, O 38% |
| 53.9 | 185.5 | Au (∥ b) | 0.227 | 0.0 | 0 100 0 | O 69%, Xe 28% |
| 55.7 | 179.5 | Bu (⊥ b) | 0.0513 | 0.0 | 8 0 92 | O 53%, Xe 36% |
| 69.7 | 143.4 | Au (∥ b) | 0.0022 | 0.0 | 0 100 0 | Xe 100% |
| 71.3 | 140.3 | Au (∥ b) | 0.0005 | 0.0 | 0 100 0 | Xe 100% |
| 99.4 | 100.6 | Bu (⊥ b) | 0.264 | 0.0 | 36 0 64 | O 70%, Mo 30% |
| 118.0 | 84.8 | Au (∥ b) | 1.40 | 0.0 | 0 100 0 | O 75%, Mo 24% |
| 126.9 | 78.8 | Bu (⊥ b) | 0.634 | 0.0 | 16 0 84 | Mo 59%, O 41% |
| 129.1 | 77.4 | Bu (⊥ b) | 0.328 | 0.0 | 94 0 6 | Mo 61%, O 39% |
| 133.2 | 75.1 | Au (∥ b) | 2.68 | 0.0 | 0 100 0 | Mo 70%, O 30% |
| 139.9 | 71.5 | Au (∥ b) | 149 | 2.7 | 0 100 0 | O 83%, Mo 17% |
| 184.0 | 54.4 | Au (∥ b) | 4.05 | 0.1 | 0 100 0 | Mo 64%, O 36% |
| 186.9 | 53.5 | Bu (⊥ b) | 5.02 | 0.1 | 99 0 1 | Mo 58%, O 42% |
| 203.8 | 49.1 | Au (∥ b) | 39.2 | 0.7 | 0 100 0 | O 77%, Mo 23% |
| 206.6 | 48.4 | Bu (⊥ b) | 1.08 | 0.0 | 2 0 98 | O 90% |
| 218.0 | 45.9 | Au (∥ b) | 7.88 | 0.1 | 0 100 0 | O 53%, Mo 47% |
| 226.1 | 44.2 | Bu (⊥ b) | 5.87 | 0.1 | 28 0 72 | O 93% |
| 242.7 | 41.2 | Au (∥ b) | 21.4 | 0.4 | 0 100 0 | O 64%, Mo 36% |
| 251.4 | 39.8 | Au (∥ b) | 52.6 | 1.0 | 0 100 0 | O 61%, Mo 39% |
| 260.3 | 38.4 | Bu (⊥ b) | 27.4 | 0.5 | 2 0 98 | O 88% |
| 275.7 | 36.3 | Bu (⊥ b) | 41.8 | 0.8 | 14 0 86 | O 83%, Mo 17% |
| 280.4 | 35.7 | Au (∥ b) | 40.4 | 0.7 | 0 100 0 | O 88% |
| 292.9 | 34.1 | Au (∥ b) | 13.0 | 0.2 | 0 100 0 | O 89% |
| 300.8 | 33.2 | Au (∥ b) | 445 | 8.1 | 0 100 0 | O 79%, Mo 21% |
| 317.3 | 31.5 | Au (∥ b) | 15.4 | 0.3 | 0 100 0 | O 96% |
| 318.4 | 31.4 | Bu (⊥ b) | 1.28 | 0.0 | 15 0 85 | O 96% |
| 345.4 | 28.9 | Bu (⊥ b) | 92.3 | 1.7 | 2 0 98 | O 85%, Mo 15% |
| 349.9 | 28.6 | Bu (⊥ b) | 7.23 | 0.1 | 4 0 96 | O 80%, Mo 20% |
| 352.5 | 28.4 | Au (∥ b) | 15.3 | 0.3 | 0 100 0 | O 92% |
| 370.2 | 27.0 | Bu (⊥ b) | 17.4 | 0.3 | 47 0 53 | O 81%, Mo 19% |
| 376.7 | 26.5 | Bu (⊥ b) | 18.6 | 0.3 | 82 0 18 | O 79%, Mo 21% |
| 388.5 | 25.7 | Au (∥ b) | 7.25 | 0.1 | 0 100 0 | O 83%, Mo 17% |
| 403.5 | 24.8 | Bu (⊥ b) | 62.5 | 1.1 | 2 0 98 | O 53%, Mo 47% |
| 406.4 | 24.6 | Au (∥ b) | 29.0 | 0.5 | 0 100 0 | O 88% |
| 420.8 | 23.8 | Bu (⊥ b) | 0.991 | 0.0 | 100 0 0 | O 95% |
| 427.5 | 23.4 | Au (∥ b) | 230 | 4.2 | 0 100 0 | O 57%, Mo 43% |
| 657.4 | 15.2 | Bu (⊥ b) | 8.96 | 0.2 | 4 0 96 | O 83%, Mo 17%; stretches Mo–O |
| 666.8 | 15.0 | Au (∥ b) | 2122 | 38.6 | 0 100 0 | O 84%, Mo 16%; stretches Mo–O |
| 777.1 | 12.9 | Bu (⊥ b) | 874 | 15.9 | 5 0 95 | O 89%; stretches Mo–O |
| 794.8 | 12.6 | Au (∥ b) | 0.555 | 0.0 | 0 100 0 | O 83%, Mo 17%; stretches Mo–O |
| 856.6 | 11.7 | Bu (⊥ b) | 584 | 10.6 | 2 0 98 | O 89%; stretches Mo–O |
| 892.2 | 11.2 | Au (∥ b) | 0.542 | 0.0 | 0 100 0 | O 83%, Mo 17%; stretches Mo–O |
| 939.1 | 10.6 | Bu (⊥ b) | 322 | 5.8 | 100 0 0 | O 91%; stretches Mo–O |
| 953.7 | 10.5 | Au (∥ b) | 2.94 | 0.1 | 0 100 0 | O 86%; stretches Mo–O |
| 972.7 | 10.3 | Bu (⊥ b) | 212 | 3.9 | 97 0 3 | O 91%; stretches Mo–O |
| 1026.4 | 9.7 | Au (∥ b) | 0.651 | 0.0 | 0 100 0 | O 88%; stretches Mo–O |
| 1031.7 | 9.7 | Bu (⊥ b) | 16.0 | 0.3 | 99 0 1 | O 88%; stretches Mo–O |
| 1037.6 | 9.6 | Au (∥ b) | 0.142 | 0.0 | 0 100 0 | O 96%; stretches Mo–O |

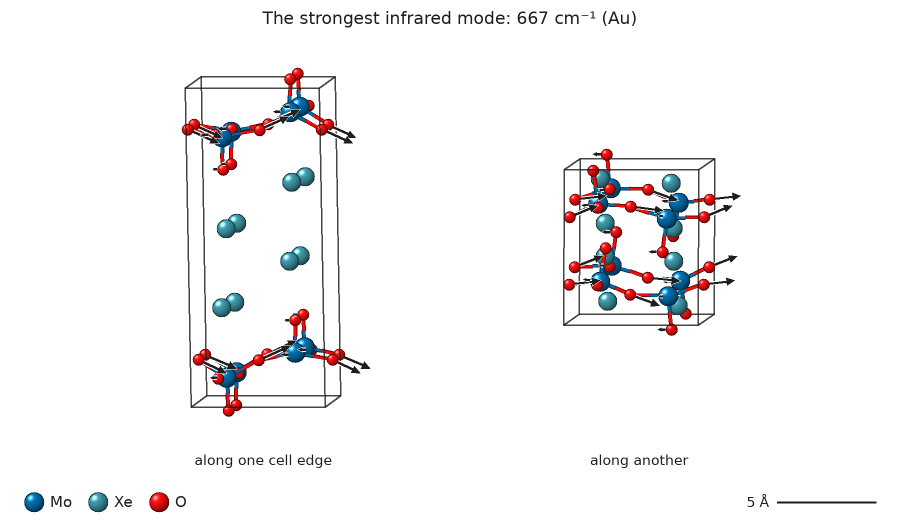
The strongest infrared mode of polymorph S227 of MoXeO3, at 667 cm⁻¹ (Au). Its kinetic energy and motion: O 84%, Mo 16%; stretches Mo–O. The arrows give the atoms' displacements, much enlarged and seen along two edges of the cell. Those under 15% of the largest are left out.

## The spectrum

A line's oscillator tensor is S(αβ) = 4π(e²/4πε₀) p(α) p(β)/V, with e²/4πε₀ = 14.400 eV Å and V = 879.25 Å³, times 521.47² to put it in cm⁻². With ε∞, from the permittivity's run, in the last row:

| cm⁻¹ | S xx | yy | zz | yz | xz | xy |
| --- | --- | --- | --- | --- | --- | --- |
| 14.6 | 0 | 0 | 0 | 0 | 0 | 0 |
| 16.9 | 0 | 6 | 0 | 0 | 0 | 0 |
| 19.4 | 0 | 0 | 0 | 0 | 0 | 0 |
| 23.0 | 3 | 0 | 0 | 0 | 0 | 0 |
| 25.4 | 0 | 31 | 0 | 0 | 0 | 0 |
| 33.9 | 1 | 0 | 1 | 0 | 1 | 0 |
| 39.2 | 0 | 3 | 0 | 0 | 0 | 0 |
| 45.3 | 0 | 107 | 0 | 0 | 0 | 0 |
| 46.5 | 0 | 0 | 2 | 0 | 0 | 0 |
| 53.7 | 3 | 0 | 0 | 0 | 0 | 0 |
| 53.9 | 0 | 104 | 0 | 0 | 0 | 0 |
| 55.7 | 2 | 0 | 22 | 0 | -6 | 0 |
| 69.7 | 0 | 1 | 0 | 0 | 0 | 0 |
| 71.3 | 0 | 0 | 0 | 0 | 0 | 0 |
| 99.4 | 44 | 0 | 77 | 0 | 58 | 0 |
| 118.0 | 0 | 641 | 0 | 0 | 0 | 0 |
| 126.9 | 47 | 0 | 244 | 0 | -107 | 0 |
| 129.1 | 141 | 0 | 9 | 0 | -36 | 0 |
| 133.2 | 0 | 1233 | 0 | 0 | 0 | 0 |
| 139.9 | 0 | 68595 | 0 | 0 | 0 | 0 |
| 184.0 | 0 | 1860 | 0 | 0 | 0 | 0 |
| 186.9 | 2284 | 0 | 23 | 0 | -230 | 0 |
| 203.8 | 0 | 17987 | 0 | 0 | 0 | 0 |
| 206.6 | 10 | 0 | 486 | 0 | -68 | 0 |
| 218.0 | 0 | 3619 | 0 | 0 | 0 | 0 |
| 226.1 | 767 | 0 | 1930 | 0 | -1216 | 0 |
| 242.7 | 0 | 9838 | 0 | 0 | 0 | 0 |
| 251.4 | 0 | 24151 | 0 | 0 | 0 | 0 |
| 260.3 | 267 | 0 | 12327 | 0 | 1814 | 0 |
| 275.7 | 2647 | 0 | 16536 | 0 | -6616 | 0 |
| 280.4 | 0 | 18536 | 0 | 0 | 0 | 0 |
| 292.9 | 0 | 5967 | 0 | 0 | 0 | 0 |
| 300.8 | 0 | 204394 | 0 | 0 | 0 | 0 |
| 317.3 | 0 | 7084 | 0 | 0 | 0 | 0 |
| 318.4 | 88 | 0 | 498 | 0 | -209 | 0 |
| 345.4 | 893 | 0 | 41478 | 0 | -6085 | 0 |
| 349.9 | 129 | 0 | 3189 | 0 | -641 | 0 |
| 352.5 | 0 | 7049 | 0 | 0 | 0 | 0 |
| 370.2 | 3786 | 0 | 4228 | 0 | 4001 | 0 |
| 376.7 | 6961 | 0 | 1577 | 0 | 3313 | 0 |
| 388.5 | 0 | 3330 | 0 | 0 | 0 | 0 |
| 403.5 | 590 | 0 | 28127 | 0 | -4075 | 0 |
| 406.4 | 0 | 13316 | 0 | 0 | 0 | 0 |
| 420.8 | 454 | 0 | 1 | 0 | -18 | 0 |
| 427.5 | 0 | 105775 | 0 | 0 | 0 | 0 |
| 657.4 | 150 | 0 | 3963 | 0 | -772 | 0 |
| 666.8 | 0 | 974518 | 0 | 0 | 0 | 0 |
| 777.1 | 20297 | 0 | 381289 | 0 | -87972 | 0 |
| 794.8 | 0 | 255 | 0 | 0 | 0 | 0 |
| 856.6 | 5283 | 0 | 262702 | 0 | -37254 | 0 |
| 892.2 | 0 | 249 | 0 | 0 | 0 | 0 |
| 939.1 | 147671 | 0 | 47 | 0 | 2634 | 0 |
| 953.7 | 0 | 1350 | 0 | 0 | 0 | 0 |
| 972.7 | 94572 | 0 | 2986 | 0 | 16806 | 0 |
| 1026.4 | 0 | 299 | 0 | 0 | 0 | 0 |
| 1031.7 | 7271 | 0 | 79 | 0 | -760 | 0 |
| 1037.6 | 0 | 65 | 0 | 0 | 0 | 0 |
| ε∞ | 2.959 | 3.820 | 3.422 | 0.000 | -0.139 | 0.000 |

Each line is a damped oscillator, which adds S/(ω₀² − ω² − iγω) to ε∞. A harmonic calculation gives no γ, so for drawing and tabulating the curves it is set to 3 cm⁻¹ plus 2% of ω₀, which is a setting and not a result. The peaks' heights rest on that, and their areas don't. With the complex index N = √ε, the reflectivity at normal incidence is |(N − 1)/(N + 1)|² and the absorption coefficient is 4πω Im N, with ω in cm⁻¹. Where a line is strong enough for its longitudinal frequency to lie well above it compared with the damping, the real part of the permittivity along its polarisation is negative over much of the range between the two, so light of that polarisation is strongly reflected there (a reststrahlen band), with a peak reflectivity that depends on the assumed damping. The permittivity has off-diagonal entries, which mix the polarisations, so these curves from its diagonal are approximate.

| cm⁻¹ | ε xx (real, imaginary) | ε yy (real, imaginary) | ε zz (real, imaginary) | Reflectivity along x, y, z (%) | Mean absorption (cm⁻¹) |
| --- | --- | --- | --- | --- | --- |
| 15 | 3.52, 0.00 | 14.41, 0.09 | 5.50, 0.01 | 9.3 34.0 16.2 | 0.941 |
| 30 | 3.50, 0.00 | 14.38, 0.11 | 5.52, 0.01 | 9.2 34.0 16.2 | 2.18 |
| 45 | 3.51, 0.00 | 14.84, 0.71 | 5.54, 0.02 | 9.3 34.6 16.3 | 18.2 |
| 60 | 3.51, 0.01 | 14.96, 0.19 | 5.51, 0.03 | 9.3 34.7 16.2 | 8.12 |
| 75 | 3.53, 0.00 | 15.89, 0.22 | 5.57, 0.01 | 9.3 35.9 16.4 | 9.93 |
| 90 | 3.57, 0.01 | 17.22, 0.35 | 5.65, 0.03 | 9.5 37.4 16.6 | 19.3 |
| 105 | 3.54, 0.02 | 19.65, 0.71 | 5.61, 0.05 | 9.4 39.9 16.5 | 42.5 |
| 120 | 3.63, 0.04 | 24.50, 2.57 | 5.79, 0.07 | 9.7 44.2 17.1 | 143 |
| 135 | 3.50, 0.05 | 49.22, 23.46 | 5.64, 0.07 | 9.2 58.8 16.6 | 937 |
| 150 | 3.62, 0.02 | -9.25, 6.63 | 5.80, 0.04 | 9.7 71.4 17.1 | 2027 |
| 165 | 3.76, 0.05 | 4.49, 1.43 | 5.95, 0.05 | 10.2 14.2 17.5 | 246 |
| 180 | 4.23, 0.36 | 9.87, 1.57 | 6.13, 0.07 | 12.1 27.1 18.0 | 264 |
| 195 | 2.92, 0.28 | 13.77, 2.43 | 6.39, 0.11 | 6.9 33.6 18.8 | 353 |
| 210 | 3.37, 0.08 | 6.93, 4.07 | 6.52, 0.33 | 8.7 24.6 19.1 | 728 |
| 225 | 3.53, 0.45 | 11.23, 1.80 | 7.08, 1.23 | 9.5 29.6 21.0 | 581 |
| 240 | 3.41, 0.07 | 17.78, 5.67 | 7.33, 0.45 | 8.8 39.4 21.3 | 769 |
| 255 | 3.63, 0.11 | 7.47, 8.30 | 9.86, 2.54 | 9.7 33.2 27.7 | 1913 |
| 270 | 3.91, 0.44 | 17.45, 3.60 | 7.23, 3.50 | 10.9 38.3 24.1 | 1327 |
| 285 | 3.02, 0.22 | 22.46, 10.23 | 2.62, 1.49 | 7.3 45.1 8.9 | 1863 |
| 300 | 3.32, 0.06 | 17.08, 74.45 | 4.87, 0.47 | 8.5 70.0 14.3 | 6998 |
| 315 | 3.48, 0.07 | -15.31, 9.30 | 6.28, 0.61 | 9.1 78.5 18.6 | 5561 |
| 330 | 3.62, 0.08 | -5.40, 2.43 | 8.29, 1.35 | 9.7 74.3 23.9 | 3641 |
| 345 | 3.78, 0.38 | 0.09, 1.75 | 6.44, 12.68 | 10.4 17.8 40.6 | 4307 |
| 360 | 4.10, 0.41 | 1.17, 1.43 | 1.57, 1.84 | 11.6 7.3 9.5 | 2012 |
| 375 | 3.28, 2.15 | 4.01, 0.96 | 2.98, 1.59 | 12.9 11.9 10.2 | 1960 |
| 390 | 2.49, 0.33 | 6.08, 1.89 | 4.85, 1.24 | 5.2 19.2 15.0 | 1244 |
| 405 | 2.82, 0.22 | 8.68, 4.47 | 1.58, 5.98 | 6.5 27.9 29.2 | 3935 |
| 420 | 2.97, 0.15 | 13.04, 8.65 | 1.72, 0.74 | 7.1 37.5 3.4 | 2573 |
| 435 | 3.03, 0.05 | -6.52, 8.32 | 2.79, 0.27 | 7.3 60.5 6.4 | 5497 |
| 450 | 3.11, 0.03 | -0.54, 1.59 | 3.32, 0.16 | 7.6 28.0 8.5 | 2086 |
| 465 | 3.17, 0.02 | 2.04, 0.75 | 3.66, 0.11 | 7.9 4.4 9.8 | 570 |
| 480 | 3.21, 0.02 | 3.52, 0.51 | 3.91, 0.09 | 8.0 9.6 10.8 | 328 |
| 495 | 3.24, 0.02 | 4.62, 0.42 | 4.11, 0.08 | 8.2 13.4 11.5 | 254 |
| 510 | 3.27, 0.01 | 5.55, 0.40 | 4.29, 0.08 | 8.3 16.4 12.2 | 230 |
| 525 | 3.30, 0.01 | 6.44, 0.42 | 4.45, 0.08 | 8.4 19.0 12.7 | 228 |
| 540 | 3.33, 0.01 | 7.36, 0.46 | 4.61, 0.08 | 8.5 21.3 13.3 | 243 |
| 555 | 3.35, 0.01 | 8.38, 0.55 | 4.76, 0.08 | 8.6 23.7 13.8 | 274 |
| 570 | 3.38, 0.02 | 9.59, 0.70 | 4.92, 0.09 | 8.7 26.3 14.3 | 326 |
| 585 | 3.41, 0.02 | 11.12, 0.94 | 5.09, 0.10 | 8.8 29.1 14.9 | 409 |
| 600 | 3.43, 0.02 | 13.21, 1.37 | 5.28, 0.11 | 8.9 32.5 15.5 | 545 |
| 615 | 3.46, 0.02 | 16.34, 2.22 | 5.49, 0.13 | 9.1 36.7 16.1 | 792 |
| 630 | 3.49, 0.02 | 21.63, 4.25 | 5.74, 0.17 | 9.2 42.3 16.9 | 1310 |
| 645 | 3.53, 0.03 | 32.24, 11.10 | 6.07, 0.28 | 9.3 50.6 17.9 | 2778 |
| 660 | 3.56, 0.04 | 46.79, 53.25 | 6.10, 0.55 | 9.4 64.8 18.1 | 9932 |
| 675 | 3.60, 0.03 | -41.78, 44.26 | 6.45, 0.33 | 9.6 81.8 19.0 | 20466 |
| 690 | 3.66, 0.04 | -24.94, 9.84 | 7.00, 0.38 | 9.8 87.0 20.4 | 14939 |
| 705 | 3.72, 0.05 | -15.17, 3.92 | 7.69, 0.51 | 10.1 88.7 22.2 | 11906 |
| 720 | 3.80, 0.07 | -10.25, 2.07 | 8.67, 0.77 | 10.4 89.3 24.4 | 10149 |
| 735 | 3.92, 0.10 | -7.34, 1.28 | 10.20, 1.34 | 10.8 89.5 27.6 | 9092 |
| 750 | 4.11, 0.19 | -5.43, 0.87 | 12.94, 2.92 | 11.5 89.2 32.7 | 8752 |
| 765 | 4.41, 0.57 | -4.07, 0.63 | 17.85, 9.99 | 12.8 88.6 42.1 | 10575 |
| 780 | 3.40, 1.34 | -3.06, 0.48 | -2.18, 24.34 | 10.7 87.5 58.4 | 18812 |
| 795 | 3.31, 0.36 | -2.28, 0.39 | -4.93, 5.99 | 8.6 85.6 57.3 | 13770 |
| 810 | 3.62, 0.19 | -1.66, 0.30 | -0.31, 2.63 | 9.7 83.9 25.5 | 8684 |
| 825 | 3.86, 0.17 | -1.15, 0.25 | 2.94, 2.36 | 10.6 80.8 13.1 | 6102 |
| 840 | 4.11, 0.23 | -0.72, 0.21 | 6.41, 4.67 | 11.6 75.5 25.0 | 6275 |
| 855 | 4.24, 0.48 | -0.35, 0.18 | 2.71, 15.24 | 12.2 65.4 46.4 | 11649 |
| 870 | 4.32, 0.35 | -0.04, 0.15 | -6.44, 5.75 | 12.4 40.0 64.3 | 11449 |
| 885 | 4.76, 0.40 | 0.24, 0.14 | -3.55, 1.90 | 13.9 11.4 67.5 | 8075 |
| 900 | 5.39, 0.65 | 0.47, 0.13 | -1.83, 0.93 | 16.0 3.7 64.1 | 6124 |
| 915 | 6.42, 1.40 | 0.68, 0.11 | -0.80, 0.56 | 19.5 1.0 53.6 | 4930 |
| 930 | 7.53, 4.57 | 0.88, 0.10 | -0.12, 0.39 | 26.4 0.2 29.9 | 5323 |
| 945 | 1.41, 6.19 | 1.06, 0.12 | 0.38, 0.30 | 30.2 0.1 6.1 | 7351 |
| 960 | 2.15, 3.46 | 1.15, 0.12 | 0.76, 0.27 | 18.0 0.2 1.0 | 4788 |
| 975 | 0.11, 4.77 | 1.29, 0.08 | 0.96, 0.30 | 29.8 0.4 0.6 | 7002 |
| 990 | -0.44, 1.62 | 1.42, 0.07 | 1.15, 0.18 | 26.0 0.8 0.3 | 4731 |
| 1005 | 0.54, 0.71 | 1.55, 0.06 | 1.37, 0.13 | 5.5 1.2 0.7 | 2098 |
| 1020 | 1.16, 0.51 | 1.65, 0.06 | 1.54, 0.11 | 1.4 1.6 1.2 | 1281 |
| 1035 | 1.30, 0.51 | 1.74, 0.06 | 1.68, 0.09 | 1.6 1.9 1.7 | 1191 |
| 1050 | 1.50, 0.25 | 1.83, 0.05 | 1.81, 0.08 | 1.2 2.3 2.2 | 645 |
| 1065 | 1.72, 0.15 | 1.92, 0.04 | 1.92, 0.07 | 1.9 2.6 2.6 | 431 |
| 1080 | 1.89, 0.11 | 2.00, 0.04 | 2.01, 0.06 | 2.5 2.9 3.0 | 332 |
| 1095 | 2.01, 0.08 | 2.07, 0.04 | 2.10, 0.05 | 3.0 3.2 3.4 | 271 |
| 1110 | 2.11, 0.07 | 2.14, 0.03 | 2.17, 0.05 | 3.4 3.5 3.7 | 230 |
| 1125 | 2.19, 0.05 | 2.20, 0.03 | 2.24, 0.04 | 3.7 3.8 4.0 | 199 |
| 1140 | 2.25, 0.05 | 2.26, 0.03 | 2.30, 0.04 | 4.0 4.1 4.2 | 176 |
| 1155 | 2.31, 0.04 | 2.32, 0.03 | 2.36, 0.03 | 4.3 4.3 4.5 | 157 |
| 1170 | 2.36, 0.03 | 2.37, 0.03 | 2.41, 0.03 | 4.5 4.5 4.7 | 142 |
| 1185 | 2.40, 0.03 | 2.42, 0.02 | 2.46, 0.03 | 4.6 4.7 4.9 | 129 |
| 1200 | 2.44, 0.03 | 2.47, 0.02 | 2.50, 0.03 | 4.8 4.9 5.1 | 118 |

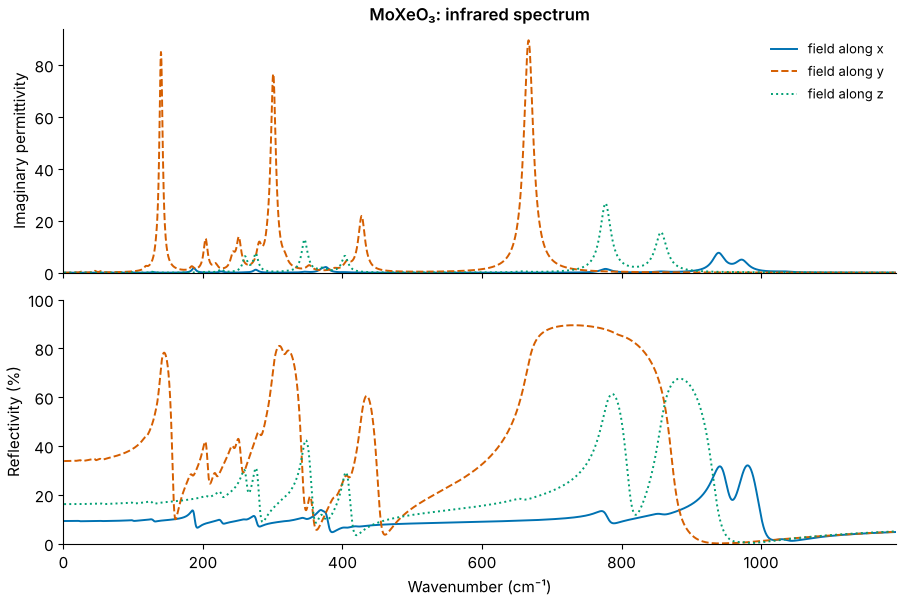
The imaginary permittivity (top) and the reflectivity at normal incidence (bottom) of polymorph S227 of MoXeO3, for light polarised along each Cartesian axis. Each line has an assumed width of 3 cm⁻¹ plus 2% of its frequency.

Without damping, the widest bands of negative permittivity are 973–1000 cm⁻¹ along x; 667–872 cm⁻¹ along y; 857–934 cm⁻¹ along z.

## Error bars

The whole strength is 5501 ± 113 km/mol per formula unit. Worked out again, it changes by 113.0 with the Born charges raised by the program's estimate of their error. With the field's response in HSE06 instead it is 5600 km/mol per formula unit, which the error bar leaves out.

The error bars are numerical, and rounded up. They leave out the functional's own error, which is usually the larger, and all effects of temperature.

## Limits

Widths are assumed. Overtones, combinations, free carriers and the shifts that a powder's grains cause are left out.
